# Growing a film: the amorphous limit and substrates: Ca2Sn5I2O6, polymorph S1

The nominal charges in Ca2Sn5I2O6 are Ca +2, Sn +2, I -1 and O -2.

Five copies of S1, of 120 atoms each, were melted in the learned potential at 2500 K, which is superheated and no melting point, and held there for 8 ps. Each liquid was relaxed as it stood, and also cooled from 1875 to 500 K at 43 K/ps and then relaxed.

To melt it, the crystal was expanded and heated in steps. The slowest element's mean square displacement in each step, as the median of the five, and then in each held liquid over its second half:
```
1200 K  0.52 Å²
1600 K  1.18 Å²
2000 K  2.76 Å²
2500 K  9.19 Å²
in the liquids: 18.5 14.3 17.2 17.6 18.5 Å²
```

Energies in meV/atom at 0 K. Strongest Bragg peak (S1 has 0.90; above 0.5 not counted as a glass). Share of the nominal anions bonded to another one.
```
melt  quench   E - E(S1)  V/V(S1)  Bragg peak  paired anions
   1  at once     +162.1     1.03        0.21           0.00
   2  at once     +157.9     1.04        0.20           0.00
   3  at once     +148.4     1.05        0.26           0.00
   4  at once     +136.2     1.07        0.18           0.00
   5  at once     +174.4     1.08        0.18           0.00
   1  cooled      +117.5     1.07        0.22           0.00
   2  cooled       +91.2     1.11        0.22           0.00
   3  cooled      +114.5     1.10        0.17           0.00
   4  cooled      +102.7     1.10        0.23           0.00
   5  cooled      +100.4     1.10        0.23           0.00
at once: 5 glasses, lowest +136.2, mean +155.8, standard deviation 14.4
cooled: 5 glasses, lowest +91.2, mean +105.3, standard deviation 10.8
```

The samples are small and were cooled in picoseconds, so a real amorphous film would lie lower, and the limit is an upper bound. The standard deviation is between melts, and leaves out the error of the potential. Only lattices were compared, with nothing calculated of the interface or of reactions at it. Matches in large cells often arise by chance.

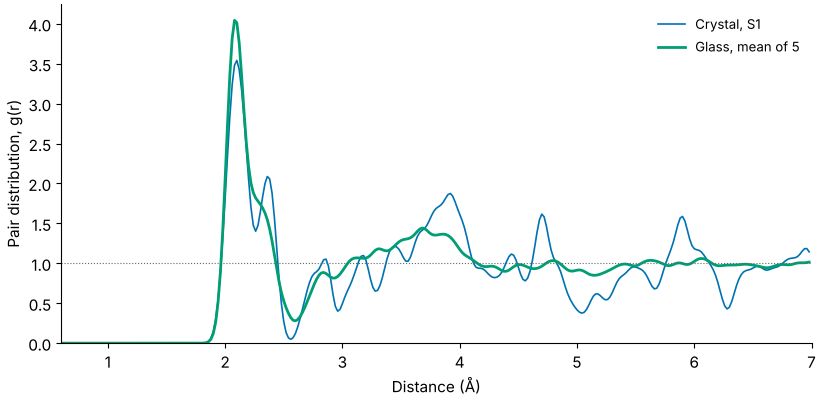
The pair distribution of all atoms in S1 and in the cooled glasses, broadened by 0.05 Å.

Each close polymorph's matches follow. Planes are indexed in the conventional cell on the first line, and a positive strain stretches the film.

```
S1: P-1, a b c 8.302 9.595 10.297, angles 71.3 83.7 65.5, from DFT
substrate  face        film plane  cells, film:substrate  area (Å²)  film's strains (%)
MgO        (1 1 0)     (0 0 1)                       1:6       74.4  +2.38 +0.18
LiF        (0 0 1)     (0 1 1)                      1:12       94.9  +1.70 -0.06
substrates that match: 2 of 29
```

```
S2: P-1, a b c 8.336 9.403 10.291, angles 93.1 96.4 114.7, from DFT
substrate  face        film plane  cells, film:substrate  area (Å²)  film's strains (%)
MgO        (0 0 1)     (0 0 1)                       1:8       70.1  +1.09 -2.60
substrates that match: 1 of 29
```

```
S3: P-1, a b c 8.340 8.920 10.209, angles 70.3 83.4 84.3, from DFT
substrate  face        film plane  cells, film:substrate  area (Å²)  film's strains (%)
AlN        (0 0 0 1)   (0 1 1)                      1:11       91.6  +1.54 -2.18
LiF        (0 0 1)     (0 1 1)                      1:12       94.9  +2.80 +0.07
GaP        (1 1 1)     (1 1 0)                       1:9      115.3  +0.12 -1.17
Si         (1 1 1)     (1 1 0)                       1:9      115.1  +0.04 -1.25
CaF2       (1 1 1)     (1 1 0)                       1:9      114.2  -0.36 -1.65
substrates that match: 5 of 29
```

```
S5: P1, a b c 5.788 7.690 8.097, angles 71.7 70.3 86.3, from DFT
substrate  face        film plane  cells, film:substrate  area (Å²)  film's strains (%)
InP        (0 0 1)     (1 1 1)                       1:4       69.3  +1.54 -0.15
MgO        (0 0 1)     (1 1 1)                       1:8       70.1  +2.13 +0.43
Au         (1 1 1)     (0 1 0)                      2:12       87.5  +0.85 -1.68
Cu         (1 1 1)     (0 0 1)                      2:16       87.8  +1.60 -2.65
CaF2       (1 1 0)     (0 1 1)                       2:5      103.6  +1.88 -2.12
Si         (1 1 0)     (0 1 1)                       2:5      104.4  +2.29 -1.73
substrates that match: 7 of 29, the first 6 shown
```

```
S7: P1, a b c 7.769 8.180 11.422, angles 70.1 74.5 74.3, from DFT
substrates that match: 0 of 29
```

```
S10: P1, a b c 5.785 7.781 8.025, angles 71.1 71.0 85.8, from DFT
substrate  face        film plane  cells, film:substrate  area (Å²)  film's strains (%)
CdTe       (1 1 0)     (1 0 0)                       1:2       60.2  +2.68 -0.77
InP        (0 0 1)     (1 1 1)                       1:4       69.3  +1.97 -0.44
MgO        (0 0 1)     (1 1 1)                       1:8       70.1  +2.56 +0.14
Au         (1 1 1)     (0 1 0)                      2:12       87.5  +1.72 -2.01
Cu         (1 1 1)     (0 0 1)                      2:16       87.8  +0.74 -2.88
MgF2       (1 1 0)     (1 0 0)                       2:6      118.1  +1.97 -1.93
substrates that match: 6 of 29
```

```
F2: P-1, a b c 9.947 10.935 13.394, angles 74.5 85.6 76.2, from DFT, at this ordering's positions with shared sites taken as one
substrate  face        film plane  cells, film:substrate  area (Å²)  film's strains (%)
Pt         (1 1 1)     (0 0 1)                      1:16      106.9  +2.80 -1.54
substrates that match: 1 of 29
```

```
F1: P2_12_12_1, a b c 9.606 10.695 12.382, angles 90.0 90.0 90.0, from DFT, at this ordering's positions with shared sites taken as one
substrates that match: 0 of 29
```

```
S25: P-1, a b c 8.513 9.411 10.367, angles 64.9 89.3 67.7, from DFT
substrate  face        film plane  cells, film:substrate  area (Å²)  film's strains (%)
CaF2       (0 0 1)     (0 1 1)                       1:6       87.9  +2.08 +0.50
Si         (0 0 1)     (0 1 1)                       1:6       88.6  +2.49 +0.91
GaP        (0 0 1)     (0 1 1)                       1:6       88.8  +2.58 +0.99
Cu         (1 1 1)     (0 1 0)                      1:16       87.8  +2.52 -2.90
LiF        (0 0 1)     (1 1 0)                      1:12       94.9  +1.51 -2.25
substrates that match: 5 of 29
```

Those substrates' conventional cells, in Å, as relaxed in r²SCAN+rVV10:
```
MgO      Fm-3m     4.187 4.187 4.187
LiF      Fm-3m     3.977 3.977 3.977
AlN      P6_3mc    3.101 3.101 4.969
GaP      F-43m     5.439 5.439 5.439
Si       Fd-3m     5.434 5.434 5.434
CaF2     Fm-3m     5.413 5.413 5.413
InP      F-43m     5.887 5.887 5.887
Au       Fm-3m     4.103 4.103 4.103
Cu       Fm-3m     3.561 3.561 3.561
CdTe     F-43m     6.523 6.523 6.523
MgF2     P4_2/mnm  4.595 4.595 3.030
Pt       Fm-3m     3.929 3.929 3.929
```
